# Thermal expansion and heat capacity: Sr2HSN, polymorph S4

The nominal charges in Sr2HSN are Sr +2, H +1, S -2 and N -3.

The phonons here are calculated in the learned interatomic potential that was used for the structure search.

A harmonic crystal doesn't expand. A real one does because its frequencies change with strain, so that straining it can lower the phonons' free energy at the cost of some elastic energy. Two routes are taken. The first expands to first order about the static structure, which gives every direction. The second finds the least of the free energy over several volumes, which also gives the bulk modulus against temperature, but it keeps the static shape of the cell at each volume. Neither includes the change of frequency that the phonons' own amplitudes bring.

## Polymorph S4

The structure (Pmn2_1, 10 atoms) was taken from DFT and relaxed again in the learned potential, since phonons need a structure at rest in the forces that are used. Its volume went from 19.280 to 19.081 Å³ per atom, a change of −1.0%, and the furthest that an atom moved within the cell was 0.030 Å. The conventional cell is then a = 4.002, b = 7.989 and c = 5.968 Å, with α = 90.0°, β = 90.0° and γ = 90.0°.

The force constants come from moving each of the 10 atoms of the primitive cell by ±0.02 Å along three axes, in a supercell of 280 atoms whose shortest repeat is 18.3 Å. On a mesh of 18×12×8 wave vectors, which avoids Γ, the frequencies reach 98.28 THz and average 13.53 THz. The lowest is 0.31 THz, so none is imaginary.

The mesh's modes are spread as follows, per atom of the crystal. Each mode is divided among the elements by their shares of its kinetic energy.

| Frequency (THz) | All | H | N | S | Sr |
| --- | --- | --- | --- | --- | --- |
| 0.00 to 3.28 | 0.5443 | 0.0028 | 0.0177 | 0.0445 | 0.4794 |
| 3.28 to 6.55 | 0.9534 | 0.0031 | 0.0243 | 0.2707 | 0.6552 |
| 6.55 to 9.83 | 0.6951 | 0.0179 | 0.3573 | 0.2732 | 0.0467 |
| 9.83 to 13.11 | 0.2072 | 0.0161 | 0.1652 | 0.0107 | 0.0152 |
| 16.38 to 19.66 | 0.4000 | 0.3733 | 0.0225 | 0.0008 | 0.0034 |
| 95.01 to 98.29 | 0.2000 | 0.1870 | 0.0130 | 0.0000 | 0.0000 |

### Heat capacity and entropy

With x = hν/kT, a mode adds k·x²eˣ/(eˣ − 1)² to the heat capacity, k[x/(eˣ − 1) − ln(1 − e⁻ˣ)] to the entropy, and hν/2 + kT ln(1 − e⁻ˣ) to the free energy. These are averaged over the mesh, and given per atom. The mean square frequency is 719.44 THz², which corresponds to a Debye temperature of (h/k)·√(5⟨ν²⟩/3) = 1662 K.

| T (K) | Free energy (meV) | Energy (meV) | Entropy (k) | Cv (k) | Cv (J/(g K)) |
| --- | --- | --- | --- | --- | --- |
| 0 | 83.95 | 83.95 | 0.0000 | 0.0000 | 0.0000 |
| 30 | 83.91 | 84.09 | 0.0722 | 0.2149 | 0.0402 |
| 40 | 83.81 | 84.36 | 0.1593 | 0.4030 | 0.0754 |
| 50 | 83.63 | 84.79 | 0.2702 | 0.5975 | 0.1117 |
| 75 | 82.70 | 86.57 | 0.5990 | 1.0393 | 0.1944 |
| 100 | 81.03 | 89.20 | 0.9476 | 1.3846 | 0.2589 |
| 125 | 78.62 | 92.47 | 1.2858 | 1.6446 | 0.3075 |
| 150 | 75.51 | 96.24 | 1.6040 | 1.8428 | 0.3446 |
| 200 | 67.33 | 104.82 | 2.1752 | 2.1203 | 0.3965 |
| 250 | 56.87 | 114.37 | 2.6690 | 2.2998 | 0.4301 |
| 300 | 44.43 | 124.56 | 3.0996 | 2.4206 | 0.4526 |
| 350 | 30.24 | 135.18 | 3.4794 | 2.5045 | 0.4683 |
| 400 | 14.50 | 146.11 | 3.8180 | 2.5646 | 0.4796 |
| 450 | −2.62 | 157.26 | 4.1227 | 2.6090 | 0.4879 |
| 500 | −20.98 | 168.57 | 4.3994 | 2.6428 | 0.4942 |
| 600 | −61.05 | 191.57 | 4.8859 | 2.6914 | 0.5033 |
| 700 | −104.99 | 214.92 | 5.3035 | 2.7260 | 0.5098 |
| 800 | −152.31 | 238.53 | 5.6694 | 2.7536 | 0.5149 |
| 900 | −202.59 | 262.36 | 5.9951 | 2.7771 | 0.5193 |
| 1000 | −255.54 | 286.39 | 6.2888 | 2.7979 | 0.5232 |

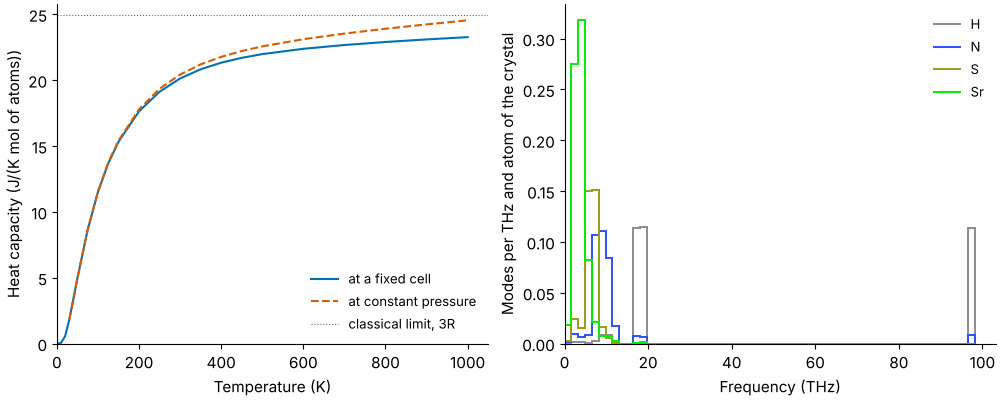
The lattice's heat capacity in S4 (left), and the density of the phonons from which it comes, divided among the elements by their shares of each mode's kinetic energy (right).

### Stiffness

The cell was strained by ±0.6% in each of the six Voigt directions, with shears as engineering strains, and its atoms were relaxed each time. x, y and z are the Cartesian axes in which the conventional cell's unit vectors are a = (−1.000, 0.000, 0.000), b = (0.000, 1.000, 0.000), c = (0.000, 0.000, −1.000). Stresses are in GPa, and positive in tension.

| Strain | xx | yy | zz | yz | xz | xy | Energy (meV/atom) | Largest shift (Å) |
| --- | --- | --- | --- | --- | --- | --- | --- | --- |
| +xx | 0.681 | 0.225 | 0.172 | 0.000 | 0.000 | 0.000 | 0.244 | 0.007 |
| −xx | −0.702 | −0.237 | −0.177 | 0.000 | 0.000 | 0.000 | 0.250 | 0.007 |
| +yy | 0.225 | 0.648 | 0.150 | 0.000 | 0.000 | 0.000 | 0.233 | 0.010 |
| −yy | −0.237 | −0.662 | −0.156 | 0.000 | 0.000 | 0.000 | 0.236 | 0.010 |
| +zz | 0.171 | 0.152 | 0.578 | 0.000 | 0.000 | 0.000 | 0.209 | 0.013 |
| −zz | −0.179 | −0.155 | −0.612 | 0.000 | 0.000 | 0.000 | 0.217 | 0.014 |
| +yz | −0.001 | 0.002 | −0.001 | 0.172 | 0.000 | 0.000 | 0.061 | 0.005 |
| −yz | 0.000 | 0.002 | −0.001 | −0.172 | 0.000 | 0.000 | 0.062 | 0.005 |
| +xz | 0.001 | −0.002 | 0.000 | 0.000 | 0.137 | 0.000 | 0.049 | 0.011 |
| −xz | 0.001 | −0.002 | 0.000 | 0.000 | −0.137 | 0.000 | 0.049 | 0.011 |
| +xy | −0.006 | −0.005 | −0.002 | 0.000 | 0.000 | 0.305 | 0.109 | 0.004 |
| −xy | −0.006 | −0.005 | −0.002 | 0.000 | 0.000 | −0.305 | 0.109 | 0.004 |

Each column of the stiffness is the difference between two such stresses over 0.012. So C₁₁ = (0.681 − (−0.702))/0.012 = 115.3 GPa. Making the matrix symmetric and giving it the relaxed structure's symmetry changes no entry by more than 0.1 GPa.

| C (GPa) | xx | yy | zz | yz | xz | xy |
| --- | --- | --- | --- | --- | --- | --- |
| xx | 115.3 | 38.5 | 29.1 | 0.0 | 0.0 | 0.0 |
| yy | 38.5 | 109.2 | 25.5 | 0.0 | 0.0 | 0.0 |
| zz | 29.1 | 25.5 | 99.2 | 0.0 | 0.0 | 0.0 |
| yz | 0.0 | 0.0 | 0.0 | 28.7 | 0.0 | 0.0 |
| xz | 0.0 | 0.0 | 0.0 | 0.0 | 22.9 | 0.0 |
| xy | 0.0 | 0.0 | 0.0 | 0.0 | 0.0 | 50.8 |

Its least eigenvalue is 22.9 GPa, so it resists every strain. Its inverse is the compliance S, and one over the sum of S's upper left nine entries is the static bulk modulus under even pressure, 56.0 GPa.

### Grüneisen parameters

The force constants were calculated again in each of the twelve strained cells. A mode with eigenvector e and angular frequency ω then has γᵢ = −⟨e|∂D/∂εᵢ|e⟩/(2ω²) = −∂ln ω/∂εᵢ, where D is the dynamical matrix, and its volume parameter is the mean of γ along x, y and z. The optical modes at Γ are these. Each tensor is given the relaxed structure's symmetry, since a supercell can have less. Modes within 0.005 THz share their mean. No separate long-range electric term is added to the phonons, so the splitting of longitudinal from transverse optical modes is missing at Γ and rough near it.

| Mode | THz | Mostly | γ xx | γ yy | γ zz | γ volume |
| --- | --- | --- | --- | --- | --- | --- |
| 4 | 2.20 | Sr 85% | 0.23 | −2.81 | 2.33 | −0.09 |
| 5 | 2.54 | Sr 87% | −0.57 | 2.08 | −1.02 | 0.17 |
| 6 | 3.07 | Sr 99% | 3.01 | 3.29 | −0.03 | 2.09 |
| 7 | 3.23 | Sr 85% | 0.27 | −0.19 | 0.87 | 0.32 |
| 8 | 3.39 | Sr 96% | 1.64 | 2.40 | 1.38 | 1.81 |
| 9 | 3.70 | Sr 91% | 0.79 | 0.03 | 0.13 | 0.32 |
| 10 | 4.56 | Sr 99% | 1.52 | 0.88 | 0.41 | 0.94 |
| 11 | 4.85 | Sr 97% | 1.63 | 2.05 | 0.24 | 1.30 |
| 12 | 5.19 | Sr 92% | 1.61 | 2.08 | −0.15 | 1.18 |
| 13 | 5.70 | S 84% | 1.91 | 3.24 | −0.38 | 1.59 |
| 14 | 5.91 | S 86% | 1.63 | 2.88 | 0.06 | 1.52 |
| 15 | 6.03 | S 67% | 2.45 | 2.09 | 1.00 | 1.85 |
| 16 | 6.04 | S 70% | 1.09 | 0.44 | 4.09 | 1.87 |
| 17 | 6.71 | S 70% | 1.94 | 1.38 | 2.57 | 1.96 |
| 18 | 6.83 | S 79% | 0.73 | 0.41 | 4.44 | 1.86 |
| 19 | 7.43 | N 93% | 3.45 | 3.45 | 1.39 | 2.77 |
| 20 | 7.52 | N 89% | 3.42 | 3.42 | 1.36 | 2.74 |
| 21 | 8.70 | N 75% | 1.56 | 0.76 | −0.85 | 0.49 |
| 22 | 9.54 | N 73% | 1.74 | 1.85 | 0.54 | 1.38 |
| 23 | 9.59 | N 72% | 1.95 | 1.47 | 0.47 | 1.30 |
| 24 | 10.73 | N 89% | 0.85 | 0.28 | −0.89 | 0.08 |
| 25 | 16.81 | H 96% | −0.31 | 3.07 | −0.37 | 0.80 |
| 26 | 17.42 | H 96% | −0.30 | 2.92 | −0.31 | 0.77 |
| 27 | 18.98 | H 90% | 1.01 | 0.59 | 2.13 | 1.24 |
| 28 | 19.34 | H 95% | 1.13 | 0.71 | 2.09 | 1.31 |
| 29 | 98.22 | H 93% | −0.03 | −0.06 | 0.24 | 0.05 |
| 30 | 98.24 | H 93% | −0.03 | −0.04 | 0.25 | 0.06 |

Over the whole mesh, with the branches numbered by frequency at each wave vector:

| Branch | Range (THz) | Mean γ | Its standard deviation | Heat capacity at 300 K (k) | Mostly |
| --- | --- | --- | --- | --- | --- |
| 1 | 0.31 to 2.75 | 0.29 | 0.39 | 0.991 | Sr 84% |
| 2 | 0.40 to 2.90 | 0.76 | 0.58 | 0.989 | Sr 86% |
| 3 | 0.61 to 3.05 | 0.96 | 0.46 | 0.986 | Sr 88% |
| 4 | 2.16 to 3.17 | 1.04 | 0.40 | 0.984 | Sr 89% |
| 5 | 2.47 to 3.68 | 1.11 | 0.30 | 0.980 | Sr 91% |
| 6 | 2.69 to 3.74 | 1.28 | 0.25 | 0.977 | Sr 94% |
| 7 | 3.01 to 3.94 | 1.22 | 0.27 | 0.974 | Sr 94% |
| 8 | 3.14 to 4.16 | 1.24 | 0.25 | 0.971 | Sr 94% |
| 9 | 3.54 to 4.70 | 1.25 | 0.26 | 0.965 | Sr 92% |
| 10 | 3.90 to 4.73 | 1.26 | 0.25 | 0.961 | Sr 93% |
| 11 | 4.29 to 5.53 | 1.25 | 0.24 | 0.952 | Sr 91% |
| 12 | 4.67 to 5.60 | 1.18 | 0.15 | 0.948 | Sr 94% |
| 13 | 5.72 to 6.12 | 1.73 | 0.09 | 0.928 | S 82% |
| 14 | 5.81 to 6.24 | 1.73 | 0.11 | 0.926 | S 83% |
| 15 | 6.05 to 6.76 | 1.68 | 0.10 | 0.916 | S 81% |
| 16 | 6.10 to 6.80 | 1.65 | 0.09 | 0.913 | S 83% |
| 17 | 6.72 to 7.29 | 1.64 | 0.18 | 0.903 | S 77% |
| 18 | 6.82 to 7.48 | 1.65 | 0.27 | 0.900 | S 71% |
| 19 | 7.39 to 8.31 | 1.89 | 0.49 | 0.877 | N 88% |
| 20 | 7.43 to 8.69 | 1.73 | 0.36 | 0.872 | N 83% |
| 21 | 8.65 to 9.38 | 1.32 | 0.26 | 0.842 | N 77% |
| 22 | 9.07 to 10.47 | 1.26 | 0.18 | 0.830 | N 76% |
| 23 | 9.42 to 12.17 | 0.58 | 0.28 | 0.787 | N 81% |
| 24 | 9.78 to 12.23 | 0.71 | 0.35 | 0.777 | N 80% |
| 25 | 16.82 to 17.97 | 0.83 | 0.03 | 0.543 | H 93% |
| 26 | 17.08 to 18.02 | 0.81 | 0.04 | 0.534 | H 93% |
| 27 | 18.59 to 19.18 | 1.30 | 0.05 | 0.493 | H 93% |
| 28 | 18.60 to 19.36 | 1.29 | 0.04 | 0.488 | H 95% |
| 29 | 98.21 to 98.28 | 0.06 | 0.00 | 0.000 | H 93% |
| 30 | 98.22 to 98.28 | 0.06 | 0.00 | 0.000 | H 93% |

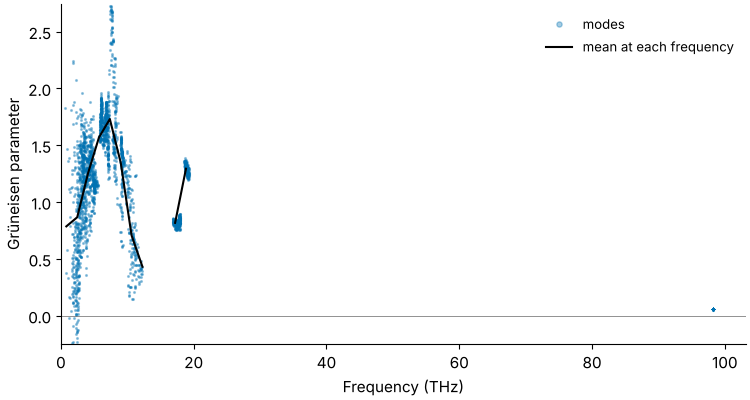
The volume Grüneisen parameters of 2,500 modes of S4 picked at random from the mesh, of which 4 lie outside the plot. A positive one softens as the crystal swells. Modes with a negative one hold 1.1% of the heat capacity at 300 K.

### Expansion to first order

Warming at a fixed cell builds up a thermal pressure, positive in compression, whose slope with temperature is Σ c·γᵢ/V over the modes, where c is a mode's heat capacity. Letting the cell yield turns that into α = S·Σ c·γ/V. At 300 K, Cv = 2.4206 k per atom and V = 19.081 Å³ per atom, so Cv/V = 1.7515 MPa/K.

| Direction | γ, weighted by heat capacity | Thermal pressure's slope (MPa/K) | α (10⁻⁶/K) |
| --- | --- | --- | --- |
| xx | 1.421 | 2.489 | 14.40 |
| yy | 1.389 | 2.434 | 15.28 |
| zz | 0.930 | 1.628 | 8.25 |
| yz | 0.000 | 0.000 | 0.00 |
| xz | 0.000 | 0.000 | 0.00 |
| xy | 0.000 | 0.000 | 0.00 |

The first three add up to a volume coefficient of 37.9×10⁻⁶/K, and the shears are engineering strains. The tensor's principal values are 8.3, 14.4, 15.3×10⁻⁶/K. Zero-point motion alone swells the static cell by 0.82% in volume. The heat capacity at constant pressure adds T·V·α·C·α, which is 0.0359 k per atom at 300 K.

| T (K) | γ = αBV/Cv | α along a (10⁻⁶/K) | along b | along c | α volume | Volume over the static one (%) | Cp (J/(K mol of atoms)) |
| --- | --- | --- | --- | --- | --- | --- | --- |
| 30 | 0.875 | 1.20 | 0.49 | 0.73 | 2.43 | 0.825 | 1.787 |
| 40 | 0.959 | 2.33 | 1.29 | 1.37 | 4.99 | 0.829 | 3.351 |
| 50 | 1.027 | 3.52 | 2.28 | 2.12 | 7.92 | 0.835 | 4.970 |
| 75 | 1.136 | 6.38 | 4.92 | 3.94 | 15.24 | 0.864 | 8.653 |
| 100 | 1.185 | 8.72 | 7.23 | 5.23 | 21.18 | 0.910 | 11.543 |
| 125 | 1.206 | 10.46 | 9.07 | 6.07 | 25.60 | 0.969 | 13.730 |
| 150 | 1.214 | 11.68 | 10.56 | 6.64 | 28.88 | 1.037 | 15.408 |
| 200 | 1.217 | 13.17 | 12.75 | 7.40 | 33.32 | 1.194 | 17.782 |
| 250 | 1.216 | 13.95 | 14.25 | 7.90 | 36.10 | 1.368 | 19.346 |
| 300 | 1.214 | 14.40 | 15.28 | 8.25 | 37.94 | 1.553 | 20.424 |
| 350 | 1.213 | 14.68 | 16.01 | 8.51 | 39.21 | 1.746 | 21.195 |
| 400 | 1.211 | 14.87 | 16.54 | 8.70 | 40.11 | 1.945 | 21.767 |
| 450 | 1.210 | 15.00 | 16.93 | 8.84 | 40.77 | 2.147 | 22.208 |
| 500 | 1.209 | 15.09 | 17.22 | 8.95 | 41.26 | 2.352 | 22.561 |
| 600 | 1.207 | 15.21 | 17.62 | 9.11 | 41.94 | 2.768 | 23.106 |
| 700 | 1.204 | 15.28 | 17.87 | 9.22 | 42.37 | 3.190 | 23.533 |
| 800 | 1.200 | 15.32 | 18.03 | 9.30 | 42.66 | 3.615 | 23.899 |
| 900 | 1.195 | 15.35 | 18.15 | 9.37 | 42.86 | 4.043 | 24.231 |
| 1000 | 1.191 | 15.37 | 18.23 | 9.43 | 43.02 | 4.472 | 24.539 |

Under 30 K the mesh is too coarse for the few modes that count.

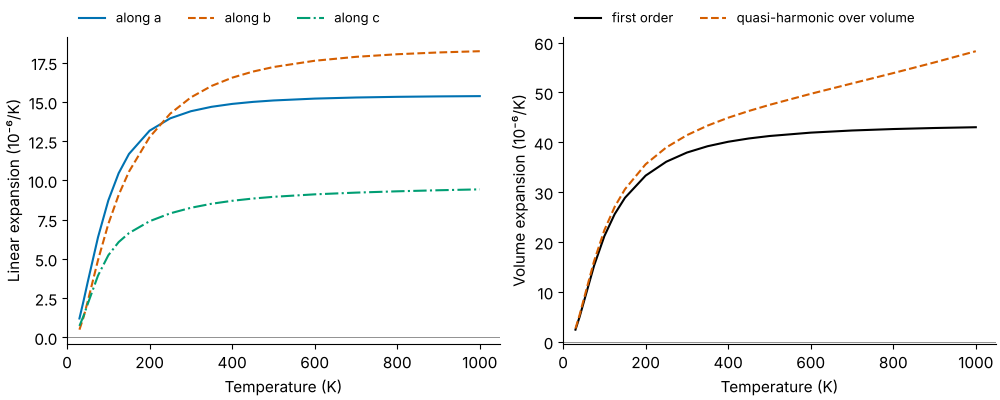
The coefficients of thermal expansion of S4, along the conventional cell's axes to first order (left) and of its volume (right). The quasi-harmonic curve ends where its least free energy leaves the volumes in the fit, or at 1,000 K.

### The quasi-harmonic approximation over volume

At each of these volumes the cell's shape and the atoms were relaxed in the static potential, and the phonons were calculated again. Energies are in meV per atom, the static one being measured from the static minimum.

| Change (%) | Volume (Å³/atom) | Static energy | Static pressure (GPa) | Lowest mode (THz) | Mean (THz) | Phonons' free energy at 0 K | 300 K | 600 K | 900 K | In the fit |
| --- | --- | --- | --- | --- | --- | --- | --- | --- | --- | --- |
| −3.5 | 18.413 | 4.35 | 2.156 | 0.30 | 13.854 | 85.95 | 48.05 | −54.65 | −193.26 | yes |
| −2.0 | 18.699 | 1.38 | 1.183 | 0.30 | 13.712 | 85.06 | 46.47 | −57.42 | −197.30 | yes |
| −1.0 | 18.890 | 0.34 | 0.576 | 0.31 | 13.621 | 84.50 | 45.43 | −59.27 | −199.99 | yes |
| 0.0 | 19.081 | 0.00 | 0.000 | 0.31 | 13.533 | 83.95 | 44.43 | −61.05 | −202.59 | yes |
| 1.0 | 19.272 | 0.33 | −0.546 | 0.30 | 13.445 | 83.41 | 43.38 | −62.93 | −205.34 | yes |
| 2.0 | 19.463 | 1.29 | −1.061 | 0.29 | 13.357 | 82.86 | 42.28 | −64.91 | −208.24 | yes |
| 3.5 | 19.749 | 3.84 | −1.783 | 0.30 | 13.237 | 82.12 | 40.85 | −67.48 | −211.99 | yes |
| 5.0 | 20.035 | 7.63 | −2.458 | 0.29 | 13.117 | 81.37 | 39.34 | −70.20 | −215.98 | yes |
| 7.0 | 20.417 | 14.46 | −3.263 | 0.28 | 12.954 | 80.36 | 37.13 | −74.26 | −221.95 | yes |
| 9.5 | 20.894 | 25.52 | −4.144 | 0.27 | 12.774 | 79.25 | 34.61 | −78.91 | −228.79 | yes |

The static energy is fitted by a third-order Birch–Murnaghan curve, which gives the calculated pressures within 0.02 GPa, and the phonons' free energy by a parabola, which misses it at 300 K by at most 0.086 meV per atom. Their sum F is least at the equilibrium volume. There B = V·∂²F/∂V², α = (∂s/∂V)/B with s the entropy, and Cp = Cv + T·V·B·α².

| T (K) | Volume (Å³/atom) | B (GPa) | α volume (10⁻⁶/K) | The same to first order | Cp (J/(K mol of atoms)) |
| --- | --- | --- | --- | --- | --- |
| 0 | 19.2386 | 54.9 | 0.0 | 0.0 | 0.000 |
| 50 | 19.2411 | 54.8 | 8.5 | 7.9 | 5.055 |
| 75 | 19.2467 | 54.7 | 16.2 | 15.2 | 8.770 |
| 100 | 19.2560 | 54.5 | 22.4 | 21.2 | 11.666 |
| 125 | 19.2684 | 54.2 | 27.1 | 25.6 | 13.851 |
| 150 | 19.2820 | 53.9 | 30.6 | 28.9 | 15.525 |
| 200 | 19.3142 | 53.3 | 35.6 | 33.3 | 17.893 |
| 250 | 19.3502 | 52.7 | 39.0 | 36.1 | 19.454 |
| 300 | 19.3893 | 52.1 | 41.4 | 37.9 | 20.530 |
| 350 | 19.4302 | 51.5 | 43.3 | 39.2 | 21.303 |
| 400 | 19.4736 | 50.8 | 44.9 | 40.1 | 21.881 |
| 450 | 19.5176 | 50.2 | 46.3 | 40.8 | 22.332 |
| 500 | 19.5635 | 49.5 | 47.5 | 41.3 | 22.698 |
| 600 | 19.6590 | 48.2 | 49.7 | 41.9 | 23.282 |
| 700 | 19.7589 | 46.9 | 51.8 | 42.4 | 23.765 |
| 800 | 19.8637 | 45.5 | 53.9 | 42.7 | 24.206 |
| 900 | 19.9734 | 44.1 | 56.0 | 42.9 | 24.634 |
| 1000 | 20.0876 | 42.7 | 58.3 | 43.0 | 25.060 |

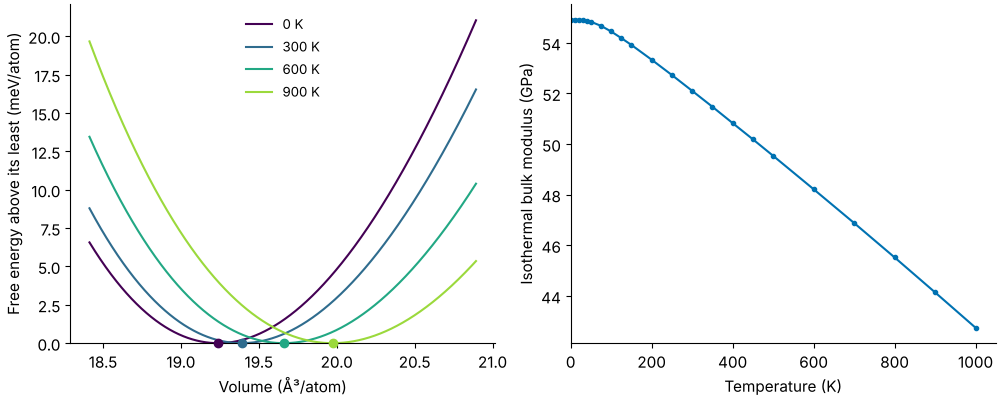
The fitted quasi-harmonic free energy of S4 against volume, each curve measured from its own lowest value, with a dot on each minimum that lies inside the range (left). The bulk modulus is the curvature at the minimum (right).

### Error bars

The first-order calculation was repeated with a supercell of 140 atoms, a mesh of 12×8×6 and strains of ±1.0%. Its lowest mode is 0.41 THz. At 300 K the two runs give the following.

| Run | α along a (10⁻⁶/K) | along b | along c | α volume | γ = αBV/Cv | Static B (GPa) | Cp (J/(K mol of atoms)) | Entropy (J/(K mol of atoms)) |
| --- | --- | --- | --- | --- | --- | --- | --- | --- |
| Main | 14.40 | 15.28 | 8.25 | 37.94 | 1.21 | 56.04 | 20.42 | 25.77 |
| Repeated | 14.39 | 15.55 | 8.40 | 38.34 | 1.23 | 56.05 | 20.43 | 25.79 |

The fit over volume was repeated without an outer volume.

| Fit | B (GPa) | α volume (10⁻⁶/K) |
| --- | --- | --- |
| All volumes | 52.11 | 41.43 |
| Without the smallest | 52.06 | 41.31 |
| Without the largest | 52.09 | 41.45 |

The potential was tested against r²SCAN+rVV10 in a cell of 20 atoms of S4, at rest and with every atom moved at random by about 0.06 Å along each axis, one way and then the opposite way. The part of the forces that changes sign is harmonic, and the part that keeps its sign is anharmonic.

| Part | DFT's rms force (eV/Å) | The potential's over DFT's, by least squares | Rms miss |
| --- | --- | --- | --- |
| Harmonic | 0.9337 | 1.01 | 1% |
| Anharmonic | 0.2104 | 1.03 | 3% |

Scaling each set of constants to match DFT gives a further row. The expansion goes as the cubic constants over the square of the harmonic ones, γ as their plain ratio, B as the harmonic ones, and the entropy as −1.5R times their logarithm.

| Value | Source | Arithmetic | Change |
| --- | --- | --- | --- |
| Volume expansion, first order (10⁻⁶/K) | supercell, mesh and strain | 38.34 − 37.94 | 0.40 |
| Volume expansion, first order (10⁻⁶/K) | the two theories | 41.43 − 37.94 | 3.49 |
| Volume expansion, first order (10⁻⁶/K) | the potential against DFT | 37.94 × (1.01²/1.03 − 1) | −0.36 |
| Volume expansion, quasi-harmonic over volume (10⁻⁶/K) | the two theories | 37.94 − 41.43 | −3.49 |
| Volume expansion, quasi-harmonic over volume (10⁻⁶/K) | the fit's range | 41.31 − 41.43 | −0.12 |
| Volume expansion, quasi-harmonic over volume (10⁻⁶/K) | the potential against DFT | 41.43 × (1.01²/1.03 − 1) | −0.40 |
| Grüneisen parameter, αBV/Cv | supercell, mesh and strain | 1.23 − 1.21 | 0.02 |
| Grüneisen parameter, αBV/Cv | the two theories | 3.49 × 0.0320, which is BV/Cv in 10⁶ K | 0.11 |
| Grüneisen parameter, αBV/Cv | the potential against DFT | 1.21 × (1.01/1.03 − 1) | −0.02 |
| Cp (J/(K mol of atoms)) | supercell, mesh and strain | 20.43 − 20.42 | 0.01 |
| Cp (J/(K mol of atoms)) | the expansion's bar | 2 × 3.53/37.94 × 0.30, which is Cp − Cv | 0.06 |
| Vibrational entropy (J/(K mol of atoms)) | supercell, mesh and strain | 25.79 − 25.77 | 0.02 |
| Vibrational entropy (J/(K mol of atoms)) | the potential against DFT | 1.5R × ln 1.01 | 0.12 |
| Static bulk modulus (GPa) | supercell, mesh and strain | 56.05 − 56.04 | 0.01 |
| Static bulk modulus (GPa) | the potential against DFT | 56.04 × (1/1.01 − 1) | −0.55 |
| Bulk modulus, quasi-harmonic over volume (GPa) | the fit's range | 52.06 − 52.11 | −0.05 |
| Bulk modulus, quasi-harmonic over volume (GPa) | the potential against DFT | 52.11 × (1/1.01 − 1) | −0.52 |

A value's bar is the root of the sum of the squares of its changes, and at least one in the last place that is printed.

## The polymorph's values

| At 300 K | Value | Error bar | The bar covers |
| --- | --- | --- | --- |
| Volume expansion, first order (10⁻⁶/K) | 37.9 | ±3.5 | supercell, mesh and strain; the two theories; the potential against DFT |
| Volume expansion, quasi-harmonic over volume (10⁻⁶/K) | 41.4 | ±3.5 | the two theories; the fit's range; the potential against DFT |
| Grüneisen parameter, αBV/Cv | 1.21 | ±0.11 | supercell, mesh and strain; the two theories; the potential against DFT |
| Cp (J/(K mol of atoms)) | 20.42 | ±0.06 | supercell, mesh and strain; the expansion's bar |
| Vibrational entropy (J/(K mol of atoms)) | 25.77 | ±0.12 | supercell, mesh and strain; the potential against DFT |
| Static bulk modulus (GPa) | 56.0 | ±0.6 | supercell, mesh and strain; the potential against DFT |
| Bulk modulus, quasi-harmonic over volume (GPa) | 52.1 | ±0.5 | the fit's range; the potential against DFT |
| Cp (J/(g K)) | 0.459 | ±0.001 | supercell, mesh and strain; the expansion's bar |
| Debye temperature of the hot limit, from the mean square frequency (K) | 1662 | not calculated | nothing |

The linear expansion of S4 at 300 K, to first order and in 10⁻⁶/K, is:

| Run | Along a | Along b | Along c | Least principal value | Middle | Greatest |
| --- | --- | --- | --- | --- | --- | --- |
| Main | 14.4 | 15.3 | 8.3 | 8.3 | 14.4 | 15.3 |
| Repeated with other settings | 14.4 | 15.5 | 8.4 | 8.4 | 14.4 | 15.5 |

As a test, six supercells were drawn from the harmonic phonons' own distribution of displacements, with zero-point motion. This is the rms force that the harmonic constants miss in them, as a share of the whole, at the first of 100, 300 and 600 K where it passes 40%. A large share need not shift an element's mean frequency much.

| T (K) | All atoms of S4 | H | N | S | Sr |
| --- | --- | --- | --- | --- | --- |
| 100 | 53% | 54% | 54% | 13% | 23% |

No bar covers anharmonicity beyond the quasi-harmonic level or the functional's error. The test against DFT enters only as overall ratios of the forces in a fixed cell, and strains nothing, so the potential's error can be far over these bars, most of all in the bulk modulus. In S4 53% of the rms force at 100 K isn't harmonic, so its values at that temperature and above are rough. No separate long-range electric term is added to the phonons, so the splitting of longitudinal from transverse optical modes is missing at Γ and rough near it. Values above room temperature assume that the phase survives.
